# Piezoelectricity, polarisation and second harmonics: Sr6Eu3Mn2CoCl24, polymorph S943

The nominal charges in Sr6Eu3Mn2CoCl24 are Sr +2, Eu +2, Mn +2, Co +2 and Cl -1.

## Strained cells

The point group 1 has no inversion centre, so a strain can polarise the crystal. The relaxed cell was strained in each of the six ways, in both senses, with the atoms held at their fractional places. Each cell gave its polarisation as a Berry phase, its stress and its forces, in r²SCAN+rVV10 with a Hubbard U of 4.06 eV on Co, 2.63 eV on Eu and 2.85 eV on Mn in our DFT code, on a mesh of 4×4×3 k-points. Shears are engineering strains, and a positive stress is a tension. The phases are along the cell's three vectors, in cycles, and only their changes mean anything. For each cell our DFT code printed the axis, the mesh, and the electronic, ionic and total phases, and returned the stress in GPa, as xx, yy, zz, yz, xz and xy, and the forces in eV/Å:

```
strain xx +1%
b1 4×4×3 -0.10276682 163.59831780 163.49555098
b2 4×4×3 0.59835560 175.38899255 175.98734815
b3 4×4×3 -0.58549645 162.46996699 161.88447053
stress 0.7156 0.3083 0.3102 0.0233 0.0013 -0.0072
Cl1 -0.00469 0.00772 -0.00968
Cl2 -0.00711 -0.00921 0.00826
Cl3 0.00509 -0.01074 0.00631
Cl4 0.00014 -0.01444 0.01984
Cl5 0.00050 0.01380 -0.00379
Cl6 -0.02874 0.00400 0.01699
Cl7 0.00543 -0.01349 -0.00344
Cl8 -0.00035 0.01755 -0.01124
Cl9 0.00111 -0.03028 -0.00070
Cl10 0.02050 -0.01011 -0.02079
Cl11 -0.01544 -0.01091 -0.01088
Cl12 0.00318 -0.00499 -0.02703
Cl13 -0.00452 0.00543 0.00189
Cl14 -0.00542 -0.01761 -0.00322
Cl15 -0.08659 -0.00232 0.01057
Cl16 0.00274 -0.00885 0.01865
Cl17 -0.00394 0.01583 -0.00336
Cl18 -0.00146 0.02459 -0.00089
Cl19 -0.00035 0.02122 -0.00208
Cl20 0.01004 0.00357 0.00271
Cl21 0.02156 -0.06243 0.01094
Cl22 0.09741 -0.00402 0.00631
Cl23 0.02619 -0.00294 0.02026
Cl24 -0.00994 -0.00453 0.00505
Mn1 -0.00118 0.03453 0.00148
Mn2 0.02215 0.04837 -0.03207
Co1 -0.03746 0.03036 -0.02052
Sr1 -0.00388 0.03329 0.01562
Sr2 0.00193 0.02547 -0.00628
Sr3 0.01876 0.03521 -0.00791
Sr4 -0.01946 0.02720 -0.01875
Sr5 -0.00325 -0.02763 -0.03198
Sr6 0.00294 -0.02010 0.00423
Eu1 -0.00087 -0.04269 0.01708
Eu2 -0.01313 -0.02308 0.02866
Eu3 0.00810 -0.02786 0.01977

strain xx -1%
b1 4×4×3 -0.10284562 163.59831780 163.49547218
b2 4×4×3 0.59830744 175.38899255 175.98729999
b3 4×4×3 -0.58674003 162.46996699 161.88322695
stress -0.7717 -0.3267 -0.3274 -0.0230 -0.0015 0.0027
Cl1 0.00564 -0.00779 0.00978
Cl2 0.00838 0.00824 -0.01088
Cl3 -0.00655 0.01006 -0.00967
Cl4 0.00056 0.01805 -0.02125
Cl5 0.00044 -0.01729 0.00165
Cl6 0.02863 -0.00636 -0.01497
Cl7 -0.00500 0.01727 0.00304
Cl8 -0.00031 -0.01982 0.00959
Cl9 -0.00092 0.03141 -0.00131
Cl10 -0.02146 0.00807 0.01831
Cl11 0.01497 0.01151 0.01197
Cl12 -0.00322 0.00293 0.03214
Cl13 0.00416 -0.00580 -0.00404
Cl14 0.00491 0.02133 0.00377
Cl15 0.09315 -0.00062 -0.00574
Cl16 -0.00264 0.00788 -0.02014
Cl17 0.00238 -0.01430 0.01162
Cl18 0.00140 -0.02534 0.00714
Cl19 -0.00135 -0.02523 0.00184
Cl20 -0.01043 -0.00386 -0.00312
Cl21 -0.01869 0.06737 -0.01418
Cl22 -0.10660 0.00584 -0.00890
Cl23 -0.02515 0.00404 -0.02083
Cl24 0.00677 0.00249 -0.00526
Mn1 0.00562 -0.04012 -0.00568
Mn2 -0.01915 -0.05048 0.03148
Co1 0.03624 -0.02751 0.02144
Sr1 -0.00070 -0.03912 -0.01473
Sr2 0.00127 -0.02784 0.00937
Sr3 -0.01872 -0.03494 0.00924
Sr4 0.01806 -0.02683 0.02373
Sr5 0.00374 0.03109 0.02936
Sr6 0.00052 0.02180 -0.00495
Eu1 -0.00150 0.04584 -0.01723
Eu2 0.01328 0.02733 -0.03218
Eu3 -0.00774 0.03063 -0.02038

strain yy +1%
b1 4×4×3 -0.10281858 163.59831780 163.49549922
b2 4×4×3 0.59799493 175.38899255 175.98698748
b3 4×4×3 -0.58733289 162.46996699 161.88263410
stress 0.3106 0.7633 0.2831 0.0063 0.0023 -0.0016
Cl1 0.00111 0.03205 0.00897
Cl2 -0.00324 -0.01688 0.00296
Cl3 0.00136 -0.01630 0.00198
Cl4 -0.00368 0.03570 0.02719
Cl5 -0.00154 -0.02639 0.01613
Cl6 -0.01462 -0.01195 -0.00331
Cl7 0.00301 0.01513 -0.01738
Cl8 0.00207 -0.05196 0.02234
Cl9 0.00177 -0.01284 0.00279
Cl10 0.00980 -0.02701 -0.01709
Cl11 -0.00643 -0.01982 -0.01237
Cl12 0.00019 -0.05601 0.01407
Cl13 -0.00173 0.05857 -0.01510
Cl14 -0.00417 0.02532 -0.01648
Cl15 -0.02017 0.09169 -0.02664
Cl16 0.00156 -0.00942 -0.01234
Cl17 -0.00274 0.01839 0.00914
Cl18 -0.01059 0.02800 0.01385
Cl19 0.01366 0.01179 0.00777
Cl20 0.00356 0.02403 0.00699
Cl21 0.00096 -0.02292 0.00212
Cl22 0.02873 0.07334 -0.02474
Cl23 0.01487 -0.03839 0.00541
Cl24 -0.00884 -0.00668 0.00868
Mn1 0.00128 -0.01441 0.02444
Mn2 -0.01559 -0.05891 0.03173
Co1 0.01465 -0.04037 0.02234
Sr1 -0.00334 -0.01765 -0.01225
Sr2 0.00053 -0.00422 0.00183
Sr3 0.00191 -0.01484 0.01295
Sr4 -0.00450 -0.01296 0.01246
Sr5 0.00011 0.01476 -0.02827
Sr6 0.00117 0.02325 -0.01880
Eu1 0.00082 0.03067 -0.04402
Eu2 -0.00445 -0.00840 -0.00026
Eu3 0.00247 0.00565 -0.00706

strain yy -1%
b1 4×4×3 -0.10279656 163.59831780 163.49552125
b2 4×4×3 0.59866113 175.38899255 175.98765368
b3 4×4×3 -0.58493012 162.46996699 161.88503687
stress -0.3241 -0.8281 -0.2978 -0.0025 -0.0021 -0.0047
Cl1 -0.00052 -0.03452 -0.01343
Cl2 0.00456 0.01734 -0.00158
Cl3 -0.00280 0.01678 -0.00139
Cl4 0.00448 -0.04170 -0.03072
Cl5 0.00268 0.03164 -0.01942
Cl6 0.01332 0.00912 0.00869
Cl7 -0.00209 -0.01886 0.01778
Cl8 -0.00295 0.06048 -0.02638
Cl9 -0.00154 0.00757 -0.00493
Cl10 -0.01016 0.02672 0.01602
Cl11 0.00546 0.02188 0.01561
Cl12 0.00007 0.05760 -0.01543
Cl13 0.00106 -0.05945 0.01328
Cl14 0.00308 -0.03101 0.01738
Cl15 0.01538 -0.10522 0.03497
Cl16 -0.00139 0.01131 0.01151
Cl17 0.00100 -0.01763 -0.00436
Cl18 0.01063 -0.02277 -0.00792
Cl19 -0.01576 -0.00955 -0.00755
Cl20 -0.00364 -0.02709 -0.01049
Cl21 0.00560 0.02103 -0.00182
Cl22 -0.02740 -0.08225 0.02545
Cl23 -0.01265 0.04097 -0.00387
Cl24 0.00465 0.00543 -0.00847
Mn1 0.00318 0.01127 -0.02830
Mn2 0.01929 0.06831 -0.04115
Co1 -0.01814 0.05148 -0.02818
Sr1 -0.00093 0.02171 0.01964
Sr2 0.00257 0.00732 0.00481
Sr3 -0.00123 0.02091 -0.01596
Sr4 0.00258 0.01792 -0.01269
Sr5 0.00014 -0.01347 0.02708
Sr6 0.00229 -0.02644 0.02214
Eu1 -0.00323 -0.03624 0.04903
Eu2 0.00410 0.00818 -0.00456
Eu3 -0.00172 -0.00882 0.00524

strain zz +1%
b1 4×4×3 -0.10309250 163.59831780 163.49522530
b2 4×4×3 0.59823746 175.38899255 175.98723001
b3 4×4×3 -0.58514070 162.46996699 161.88482628
stress 0.3108 0.2821 0.6960 0.0338 -0.0055 -0.0032
Cl1 -0.00449 0.02106 -0.00256
Cl2 -0.00075 -0.01924 0.00005
Cl3 0.00052 -0.02192 -0.00003
Cl4 0.00277 -0.00782 0.01163
Cl5 0.00101 0.00079 -0.03457
Cl6 -0.02913 0.00191 0.00812
Cl7 0.00319 -0.00375 0.01697
Cl8 -0.00095 0.01434 -0.00949
Cl9 -0.00055 -0.00460 -0.00546
Cl10 0.01237 -0.01865 -0.05273
Cl11 -0.00945 -0.02003 -0.03247
Cl12 0.00111 -0.03566 -0.01582
Cl13 -0.00084 0.02589 -0.00970
Cl14 -0.00191 -0.00781 0.01490
Cl15 -0.01647 0.02290 0.00941
Cl16 0.00118 -0.02108 -0.02034
Cl17 -0.00344 0.03189 0.04480
Cl18 0.00297 0.01674 0.02528
Cl19 -0.00470 0.01673 0.02577
Cl20 0.00612 0.01133 0.01126
Cl21 0.00240 -0.01732 -0.02290
Cl22 0.01762 0.02336 -0.01032
Cl23 0.02908 -0.00851 0.02285
Cl24 0.00060 -0.00411 0.00128
Mn1 0.00299 -0.05598 -0.03364
Mn2 0.00213 0.00376 -0.01068
Co1 -0.00794 0.01055 0.01355
Sr1 -0.00725 0.01422 0.02212
Sr2 0.00311 0.01783 0.03318
Sr3 0.00541 0.00561 0.00144
Sr4 -0.00384 0.00183 0.00420
Sr5 -0.00136 0.02784 0.01267
Sr6 0.00288 0.00176 -0.00606
Eu1 -0.00320 -0.01989 0.00889
Eu2 -0.00398 -0.00621 -0.01339
Eu3 0.00275 0.00218 -0.00822

strain zz -1%
b1 4×4×3 -0.10251526 163.59831780 163.49580254
b2 4×4×3 0.59842587 175.38899255 175.98741842
b3 4×4×3 -0.58711617 162.46996699 161.88285082
stress -0.3268 -0.2987 -0.7471 -0.0395 0.0061 -0.0025
Cl1 0.00544 -0.02226 0.00275
Cl2 0.00206 0.01984 -0.00201
Cl3 -0.00207 0.02301 -0.00279
Cl4 -0.00210 0.00892 -0.01168
Cl5 -0.00013 0.00039 0.04131
Cl6 0.02988 -0.00500 -0.00588
Cl7 -0.00243 0.00373 -0.02534
Cl8 0.00022 -0.01429 0.01351
Cl9 0.00077 0.00305 0.00730
Cl10 -0.01284 0.01866 0.05290
Cl11 0.00886 0.02205 0.03499
Cl12 -0.00080 0.03554 0.01865
Cl13 0.00029 -0.02725 0.00925
Cl14 0.00098 0.00754 -0.02166
Cl15 0.01203 -0.02725 -0.00930
Cl16 -0.00101 0.02467 0.02511
Cl17 0.00186 -0.03359 -0.04488
Cl18 -0.00312 -0.01616 -0.02566
Cl19 0.00277 -0.01968 -0.03329
Cl20 -0.00644 -0.01305 -0.01119
Cl21 0.00425 0.01613 0.02853
Cl22 -0.01572 -0.02404 0.00532
Cl23 -0.02883 0.00914 -0.02345
Cl24 -0.00515 0.00187 0.00238
Mn1 0.00141 0.05908 0.03467
Mn2 0.00101 -0.00122 0.01086
Co1 0.00431 -0.00552 -0.01444
Sr1 0.00287 -0.01667 -0.02508
Sr2 0.00018 -0.01940 -0.03676
Sr3 -0.00499 -0.00406 0.00299
Sr4 0.00199 -0.00101 0.00200
Sr5 0.00136 -0.03003 -0.02082
Sr6 0.00062 -0.00140 0.00319
Eu1 0.00095 0.02000 -0.01431
Eu2 0.00334 0.00926 0.01849
Eu3 -0.00184 -0.00105 0.01431

strain yz +2%
b1 4×4×3 -0.10322341 163.59831780 163.49509439
b2 4×4×3 0.59747387 175.38899255 175.98646642
b3 4×4×3 -0.58734622 162.46996699 161.88262077
stress 0.0376 -0.0117 0.0541 0.4624 -0.0015 0.0003
Cl1 0.00211 0.00863 0.04268
Cl2 0.00524 0.00795 -0.04738
Cl3 -0.00382 0.00718 -0.05314
Cl4 0.00323 0.04305 -0.02005
Cl5 -0.00141 0.03285 0.00095
Cl6 -0.01952 -0.02753 0.03113
Cl7 0.02056 -0.02473 0.00288
Cl8 0.00411 0.03118 0.03343
Cl9 -0.00127 -0.00106 -0.00888
Cl10 -0.00457 -0.02971 -0.02753
Cl11 0.00215 -0.02321 -0.02707
Cl12 0.00344 0.02949 -0.05817
Cl13 -0.00857 -0.01832 0.03167
Cl14 -0.02505 -0.01878 -0.00499
Cl15 0.00317 -0.05201 0.03389
Cl16 0.00842 -0.00835 -0.06642
Cl17 -0.00219 0.02133 0.05700
Cl18 0.01024 0.00421 0.02900
Cl19 -0.01305 -0.00565 0.03002
Cl20 0.00006 0.00828 0.02822
Cl21 0.00493 -0.00945 -0.01888
Cl22 -0.02012 -0.03788 0.03297
Cl23 0.01901 -0.01050 0.01202
Cl24 0.00362 -0.00419 0.00769
Mn1 0.01042 0.00941 -0.11854
Mn2 -0.01170 0.10720 -0.01331
Co1 0.00838 0.09279 -0.00063
Sr1 -0.00156 -0.04859 0.03012
Sr2 -0.00149 -0.01638 0.02732
Sr3 0.01105 0.03391 0.01814
Sr4 -0.01191 0.03237 0.01694
Sr5 0.00263 -0.05116 0.07333
Sr6 -0.00043 -0.04321 0.00516
Eu1 0.00029 -0.07379 -0.02416
Eu2 0.01453 0.02546 -0.03589
Eu3 -0.01095 0.00918 -0.01949

strain yz -2%
b1 4×4×3 -0.10232730 163.59831780 163.49599050
b2 4×4×3 0.59933143 175.38899255 175.98832399
b3 4×4×3 -0.58481550 162.46996699 161.88515149
stress -0.0549 -0.0293 -0.0924 -0.4631 0.0020 -0.0061
Cl1 -0.00148 -0.01420 -0.04651
Cl2 -0.00370 -0.00518 0.04883
Cl3 0.00234 -0.00365 0.05406
Cl4 -0.00215 -0.04263 0.01957
Cl5 0.00250 -0.03356 -0.00591
Cl6 0.01996 0.02308 -0.02545
Cl7 -0.02016 0.02473 -0.00192
Cl8 -0.00488 -0.03104 -0.03668
Cl9 0.00119 -0.00144 0.00938
Cl10 0.00399 0.03376 0.03290
Cl11 -0.00283 0.02992 0.03590
Cl12 -0.00360 -0.02169 0.05537
Cl13 0.00781 0.01312 -0.02854
Cl14 0.02438 0.01832 0.00517
Cl15 -0.00698 0.04178 -0.02744
Cl16 -0.00815 0.01201 0.07047
Cl17 0.00075 -0.02231 -0.05688
Cl18 -0.00953 -0.00380 -0.02662
Cl19 0.01055 0.00481 -0.03265
Cl20 -0.00039 -0.01338 -0.03194
Cl21 0.00167 0.00832 0.01937
Cl22 0.02078 0.03161 -0.03323
Cl23 -0.01838 0.01315 -0.01112
Cl24 -0.00795 0.00277 -0.00756
Mn1 -0.00571 -0.00371 0.11283
Mn2 0.01639 -0.10430 0.00380
Co1 -0.01348 -0.08651 -0.00584
Sr1 -0.00239 0.04363 -0.02706
Sr2 0.00419 0.01811 -0.02452
Sr3 -0.01115 -0.03376 -0.02187
Sr4 0.01037 -0.03169 -0.01761
Sr5 -0.00251 0.04230 -0.07696
Sr6 0.00366 0.04426 -0.00436
Eu1 -0.00228 0.07902 0.02894
Eu2 -0.01406 -0.02201 0.03355
Eu3 0.01120 -0.00995 0.02058

strain xz +2%
b1 4×4×3 -0.10149145 163.59831780 163.49682635
b2 4×4×3 0.59817553 175.38899255 175.98716808
b3 4×4×3 -0.58633428 162.46996699 161.88363271
stress -0.0231 -0.0026 -0.0277 -0.0033 0.5027 0.0152
Cl1 -0.01286 0.00191 -0.00913
Cl2 0.01497 0.00563 -0.00885
Cl3 0.01201 -0.00373 0.00551
Cl4 0.02787 0.00493 0.00370
Cl5 0.00572 -0.00153 0.00221
Cl6 0.04145 -0.01008 -0.06056
Cl7 -0.01490 0.01238 -0.00198
Cl8 -0.01768 0.00320 -0.00215
Cl9 0.00276 -0.00233 -0.00151
Cl10 -0.04007 -0.01068 0.02128
Cl11 -0.01681 0.00958 -0.01869
Cl12 -0.04485 0.00064 0.00389
Cl13 0.00819 -0.00465 -0.00778
Cl14 -0.01363 -0.01489 0.00512
Cl15 0.00733 0.00131 -0.01020
Cl16 0.04687 0.00555 0.00090
Cl17 -0.02643 -0.00123 0.00301
Cl18 -0.00642 0.00980 0.00712
Cl19 -0.00749 -0.01324 -0.00399
Cl20 0.00692 -0.00199 0.01192
Cl21 0.02591 0.00336 0.00315
Cl22 0.00802 -0.01359 0.01326
Cl23 0.04503 0.00295 0.06331
Cl24 -0.00376 0.00307 0.00189
Mn1 0.02914 0.00364 -0.00370
Mn2 -0.05125 -0.02349 0.00177
Co1 -0.02732 0.02294 -0.01515
Sr1 0.04164 -0.00610 -0.00634
Sr2 -0.01374 -0.00259 0.00686
Sr3 -0.01762 0.00800 0.00647
Sr4 -0.04650 -0.00137 -0.00086
Sr5 -0.06280 0.00441 0.00303
Sr6 0.00549 -0.00349 0.00219
Eu1 0.02929 0.00018 -0.00269
Eu2 0.04208 0.00787 -0.01644
Eu3 0.02340 0.00356 0.00345

strain xz -2%
b1 4×4×3 -0.10414667 163.59831780 163.49417114
b2 4×4×3 0.59842236 175.38899255 175.98741491
b3 4×4×3 -0.58588521 162.46996699 161.88408178
stress -0.0287 -0.0115 -0.0046 0.0002 -0.5028 -0.0202
Cl1 0.01466 -0.00277 0.00965
Cl2 -0.01264 -0.00551 0.00610
Cl3 -0.01452 0.00387 -0.00921
Cl4 -0.02717 -0.00194 -0.00511
Cl5 -0.00504 -0.00043 -0.00567
Cl6 -0.03714 0.00533 0.06336
Cl7 0.01543 -0.00991 0.00242
Cl8 0.01725 -0.00532 0.00201
Cl9 -0.00249 0.00134 -0.00076
Cl10 0.03662 0.00938 -0.02426
Cl11 0.01842 -0.00822 0.01898
Cl12 0.04498 -0.00328 0.00312
Cl13 -0.00825 0.00591 0.00127
Cl14 0.01277 0.01654 -0.00591
Cl15 -0.01240 -0.00480 0.01372
Cl16 -0.04646 -0.00589 -0.00572
Cl17 0.02464 0.00232 0.00915
Cl18 0.00581 -0.01006 -0.00053
Cl19 0.00662 0.00943 0.00482
Cl20 -0.00866 0.00162 -0.01366
Cl21 -0.01873 -0.00562 -0.00434
Cl22 -0.00530 0.01338 -0.01831
Cl23 -0.04844 -0.00421 -0.06265
Cl24 -0.00117 -0.00545 0.00194
Mn1 -0.02462 -0.00492 -0.00055
Mn2 0.05291 0.02354 -0.00599
Co1 0.02407 -0.01878 0.01354
Sr1 -0.04478 0.00177 0.01128
Sr2 0.01592 0.00293 0.00287
Sr3 0.01713 -0.00629 -0.00994
Sr4 0.04533 0.00342 0.00286
Sr5 0.06308 0.00396 0.00116
Sr6 -0.00187 0.00298 0.00149
Eu1 -0.03142 0.00333 0.00656
Eu2 -0.04136 -0.00502 0.00664
Eu3 -0.02320 -0.00271 -0.01032

strain xy +2%
b1 4×4×3 -0.10469602 163.59831780 163.49362178
b2 4×4×3 0.59893104 175.38899255 175.98792359
b3 4×4×3 -0.58616148 162.46996699 161.88380551
stress -0.0331 -0.0094 -0.0062 0.0039 0.0178 0.4774
Cl1 0.02716 0.00065 0.00459
Cl2 -0.02282 -0.00691 -0.00061
Cl3 -0.02422 0.00122 -0.00338
Cl4 -0.05058 -0.00115 0.00029
Cl5 0.04113 -0.00429 -0.00173
Cl6 0.00843 -0.03899 -0.00779
Cl7 -0.04560 0.00271 0.00559
Cl8 0.03737 0.00098 0.00375
Cl9 -0.04174 0.00265 -0.00109
Cl10 -0.01594 0.01968 -0.00351
Cl11 -0.01128 -0.01551 -0.00168
Cl12 0.00453 0.00064 0.00502
Cl13 -0.00067 -0.00488 -0.00573
Cl14 -0.05255 0.00141 -0.01055
Cl15 -0.00011 -0.02020 0.00259
Cl16 0.00038 0.00083 0.00805
Cl17 0.01957 -0.00265 0.00121
Cl18 0.04951 -0.01426 0.00589
Cl19 0.04532 0.01375 -0.00490
Cl20 0.01411 0.00816 -0.00118
Cl21 -0.10447 -0.00666 0.00498
Cl22 -0.00316 0.03457 -0.01276
Cl23 -0.00256 0.04164 0.00590
Cl24 -0.00528 -0.00884 0.00258
Mn1 0.05241 -0.00616 -0.00018
Mn2 0.07535 -0.00985 -0.03183
Co1 0.04676 0.01500 0.02791
Sr1 0.10903 -0.00501 -0.00094
Sr2 0.04744 -0.00262 -0.00295
Sr3 0.05289 -0.00238 0.00836
Sr4 0.03274 -0.00497 0.00024
Sr5 -0.07172 0.00215 -0.00142
Sr6 -0.02917 0.00216 -0.00369
Eu1 -0.07276 0.00630 -0.00048
Eu2 -0.04773 0.00126 0.00460
Eu3 -0.06176 -0.00048 0.00490

strain xy -2%
b1 4×4×3 -0.10091317 163.59831780 163.49740463
b2 4×4×3 0.59775667 175.38899255 175.98674922
b3 4×4×3 -0.58605377 162.46996699 161.88391322
stress -0.0131 -0.0153 -0.0049 -0.0026 -0.0175 -0.4830
Cl1 -0.02652 0.00045 -0.00343
Cl2 0.02489 0.00488 -0.00273
Cl3 0.02215 -0.00315 -0.00094
Cl4 0.05183 0.00865 -0.00174
Cl5 -0.03949 0.00110 0.00016
Cl6 -0.00847 0.03736 0.00959
Cl7 0.04575 0.00160 -0.00661
Cl8 -0.03881 -0.00517 -0.00409
Cl9 0.04128 -0.00216 -0.00116
Cl10 0.01339 -0.02261 0.00100
Cl11 0.01210 0.01498 0.00307
Cl12 -0.00427 -0.00427 -0.00210
Cl13 0.00112 0.00359 0.00455
Cl14 0.05236 0.00260 0.01004
Cl15 -0.00333 0.01637 0.00034
Cl16 -0.00048 -0.00380 -0.00836
Cl17 -0.02122 0.00424 0.00565
Cl18 -0.04799 0.01356 0.00008
Cl19 -0.04887 -0.01748 0.00450
Cl20 -0.01484 -0.00777 0.00257
Cl21 0.11336 0.00811 -0.00436
Cl22 0.00220 -0.03459 0.00999
Cl23 0.00321 -0.03960 -0.00653
Cl24 0.00195 0.00494 -0.00110
Mn1 -0.04620 0.00406 -0.00254
Mn2 -0.07999 0.00938 0.02883
Co1 -0.04566 -0.01105 -0.02950
Sr1 -0.11417 -0.00300 -0.00109
Sr2 -0.04396 -0.00183 0.00216
Sr3 -0.05434 0.00028 -0.00373
Sr4 -0.03257 0.00412 0.00834
Sr5 0.07199 0.00370 -0.00329
Sr6 0.03255 0.00031 -0.00122
Eu1 0.07047 -0.00078 -0.00299
Eu2 0.04755 0.00625 -0.00338
Eu3 0.06301 0.00675 0.00005
```

A change of one cycle is a polarisation of one electron's charge times that vector over the volume. For the strain yy the phases change by -0.00002, -0.00067, -0.00240 over 2%. Multiplying by the unstrained vectors, dividing by 905.73 Å³ and by the strain, and taking 1 e/Å² as 16.022 C/m² gives 0.003, -0.003, -0.024 C/m² along x, y and z. Here and below a 3×6 matrix has the polarisation along x, y and z as rows and the strains xx, yy, zz, yz, xz and xy as columns. With the atoms held, and averaged over the symmetry, the piezoelectric tensor e in C/m² is:

```
 0.000   0.003  -0.004   0.000   0.011  -0.018
-0.001  -0.003  -0.004  -0.006  -0.001   0.005
 0.012  -0.024   0.019  -0.012  -0.002  -0.001
```

Real atoms don't stay put. The strain's forces on them, Λ, shift them by Φ⁻¹Λ, where Φ is the force constants, and the Born charges turn those shifts into a polarisation. The shifts, in Å for a strain of 1, are the following for one atom of each site, along x, y and z:

| Site | xx | yy | zz | yz | xz | xy |
| --- | --- | --- | --- | --- | --- | --- |
| Cl1 | -1.21 -0.98 -1.00 | -0.99 0.26 0.07 | -2.03 -0.13 -0.14 | 0.27 -0.78 -0.08 | -0.03 0.07 -0.28 | 2.49 0.11 0.17 |
| Cl2 | -0.09 0.25 0.74 | -0.63 0.23 0.48 | 0.37 0.19 0.16 | 0.34 0.02 -1.04 | -0.04 -0.17 -0.21 | -1.16 -1.08 0.74 |
| Cl3 | 0.76 -1.80 1.81 | 0.87 -1.35 0.75 | 0.07 -2.33 1.33 | -0.29 0.53 -1.29 | 0.55 -0.15 0.31 | -1.21 1.08 -0.81 |
| Cl4 | 0.77 1.12 2.11 | -0.12 1.19 2.82 | 0.23 0.30 0.94 | 0.19 0.34 -0.85 | 0.30 0.03 0.32 | -0.87 -0.25 -0.12 |
| Cl5 | 0.39 -0.68 0.41 | -1.01 -0.54 0.12 | -0.53 -0.28 -1.21 | 0.39 -0.04 0.14 | 0.41 0.06 0.11 | -0.15 0.13 -0.08 |
| Cl6 | -1.22 -1.34 2.97 | -0.17 -0.71 -0.65 | -1.54 0.62 0.64 | -1.12 -1.15 1.25 | 0.28 -0.31 -1.01 | -0.23 -0.67 -1.28 |
| Cl7 | -0.29 1.04 0.87 | -0.08 0.89 0.40 | -0.14 1.24 1.31 | 0.31 -0.30 -0.09 | 0.30 -0.17 -0.60 | 0.95 -1.47 -0.68 |
| Cl8 | -0.36 -1.12 0.41 | 0.56 -0.37 -0.09 | 0.23 -0.28 0.31 | -0.09 -0.79 1.69 | 0.07 -0.12 -0.29 | 0.13 0.10 -0.17 |
| Cl9 | -0.34 0.37 1.51 | -0.24 0.24 1.02 | -0.40 0.31 0.42 | -0.02 0.28 -0.01 | -0.08 -0.09 0.02 | -0.02 -0.28 0.02 |
| Cl10 | 0.53 -0.33 -0.88 | 0.50 -0.85 -0.35 | 0.44 0.25 -1.58 | -0.45 -0.14 0.24 | -1.22 -0.57 1.04 | -0.34 0.98 0.55 |
| Cl11 | -1.03 0.97 -0.36 | -0.06 -0.80 0.05 | -0.05 0.09 -0.52 | -0.03 0.66 0.06 | -0.56 0.51 -0.75 | 0.12 -1.11 -0.47 |
| Cl12 | -0.59 -0.38 -0.18 | -0.83 -2.85 0.97 | -0.82 -0.80 -1.24 | 0.35 0.01 -0.92 | -0.15 0.02 -0.20 | 0.14 0.08 0.18 |
| Cl13 | 0.59 0.89 0.08 | -1.24 2.18 -0.10 | -0.66 0.63 0.41 | 0.89 0.37 0.92 | 1.34 0.10 0.01 | -0.51 -0.40 -0.62 |
| Cl14 | 0.13 -1.17 -0.38 | -0.13 0.37 -1.51 | -0.40 -1.05 -0.94 | -0.35 0.04 0.45 | 0.32 0.03 0.53 | 0.80 1.17 0.57 |
| Cl15 | -1.10 4.69 0.38 | -0.26 2.03 1.08 | -0.12 1.10 1.06 | 0.31 1.81 -0.38 | 0.49 0.65 -0.29 | -0.01 -1.70 -0.14 |
| Cl16 | -0.70 0.72 -0.08 | 0.38 0.06 -1.29 | 0.13 -0.19 0.19 | -0.25 0.15 -0.15 | 0.27 -0.01 -0.01 | 0.95 -0.10 0.09 |
| Cl17 | 0.70 0.59 0.16 | 0.31 1.29 0.35 | 0.63 -0.02 0.12 | 0.01 -0.89 0.62 | -0.40 -0.15 0.11 | -0.95 0.16 -0.09 |
| Cl18 | 0.53 -1.51 -0.78 | -0.66 -1.06 -0.59 | 0.57 -0.89 0.22 | 0.49 -0.09 0.24 | -0.37 0.37 0.34 | -0.22 1.12 0.28 |
| Cl19 | 0.08 0.11 -1.04 | 1.57 0.18 0.20 | 0.29 0.72 0.99 | -0.64 -0.33 -0.02 | -0.33 -0.30 -0.27 | -0.26 -0.75 -0.12 |
| Cl20 | 2.86 -1.17 -0.09 | 2.33 0.15 0.46 | 3.20 -0.09 1.00 | -0.64 -0.26 0.97 | -0.35 -0.43 0.74 | -1.27 0.22 -0.14 |
| Cl21 | 0.89 -2.51 -1.05 | -0.12 -0.68 -0.15 | 0.10 -0.28 -1.80 | 0.31 0.18 -1.72 | -0.34 0.04 -0.02 | -0.69 0.26 0.15 |
| Cl22 | 2.17 0.09 0.17 | -0.09 2.79 0.11 | 0.24 0.74 -0.30 | 0.09 -0.22 0.19 | 0.28 -0.57 0.26 | 0.06 1.49 0.24 |
| Cl23 | 0.11 -1.06 -0.48 | 0.22 -2.93 -0.24 | 1.34 -0.86 0.15 | 0.92 -0.15 0.25 | 0.31 0.34 1.19 | -0.57 1.41 0.93 |
| Cl24 | -0.97 -0.06 -0.77 | 0.52 -0.51 -0.40 | 0.25 -0.79 0.23 | -0.53 -0.35 0.48 | -0.67 0.18 0.12 | 0.19 0.28 0.14 |
| Mn1 | 1.16 1.58 0.35 | -0.35 1.62 0.51 | 0.05 -1.09 -0.85 | 0.45 -0.09 -0.81 | 0.60 0.13 0.03 | 0.02 0.07 0.05 |
| Mn2 | -1.85 4.65 -3.60 | 0.31 -0.77 0.08 | -0.08 0.63 -0.39 | -0.82 3.10 -0.93 | -1.03 0.56 -0.80 | 0.78 -1.74 0.13 |
| Co1 | 0.28 -0.08 -1.00 | 0.46 0.27 -1.36 | 0.44 0.67 -0.68 | -0.02 0.76 0.42 | -0.79 -0.22 0.55 | 0.13 1.16 0.19 |
| Sr1 | -1.12 2.04 0.35 | -0.54 1.46 -1.79 | -1.52 0.40 1.17 | 0.10 -0.85 1.63 | 1.16 0.16 -0.74 | 3.61 -0.12 -0.65 |
| Sr2 | 0.28 1.16 -0.12 | 0.02 0.08 0.00 | 0.21 0.27 -0.13 | -0.23 -0.27 0.45 | 0.03 -0.17 0.16 | 1.58 -0.11 -0.03 |
| Sr3 | 0.29 1.00 0.18 | -0.13 0.36 0.85 | -0.45 0.25 0.27 | 0.01 0.29 -0.78 | -0.33 0.01 0.02 | 1.18 0.20 0.17 |
| Sr4 | -0.62 0.89 -0.97 | -0.68 0.08 0.10 | -0.33 0.46 -0.82 | 0.12 0.24 -0.54 | -0.62 -0.07 -0.05 | 0.90 -0.43 0.46 |
| Sr5 | -2.19 -0.27 0.18 | -0.09 -2.18 -0.27 | -0.65 1.04 0.54 | -0.47 0.20 0.80 | -0.43 0.18 -0.02 | 0.21 -0.13 -0.01 |
| Sr6 | 0.11 -1.69 -0.70 | 0.38 -0.35 -0.36 | 0.39 0.03 0.42 | -0.14 -0.39 0.09 | 0.03 0.01 0.07 | -1.29 0.16 0.04 |
| Eu1 | 1.24 -2.41 -1.20 | 0.70 0.55 -1.41 | 0.81 -0.99 -0.14 | 0.06 -2.00 -0.90 | -0.04 -0.03 -0.21 | -2.18 0.31 0.16 |
| Eu2 | 0.00 -2.38 2.07 | -0.42 -1.49 1.10 | -0.25 -1.15 0.62 | 0.52 0.32 -0.42 | 0.79 0.47 -0.60 | -1.09 0.63 -0.79 |
| Eu3 | -0.19 -1.20 -0.07 | -0.28 1.17 -0.94 | -0.03 1.26 -1.77 | -0.06 -0.20 0.05 | 0.29 -0.39 0.41 | -1.25 -0.78 0.96 |

They add this to e, in C/m²:

```
-0.124  -0.058  -0.095  -0.004   0.001   0.143
 0.192   0.043   0.124   0.064   0.037  -0.053
-0.262  -0.186  -0.106  -0.059  -0.072   0.042
```

So the whole tensor is:

```
-0.124  -0.055  -0.099  -0.004   0.013   0.125
 0.191   0.041   0.121   0.058   0.036  -0.048
-0.249  -0.210  -0.086  -0.072  -0.074   0.041
```

Its largest entry has a size of 0.25 ± 0.01 C/m². Worked out again, it changes by 0.001 with every frequency raised by 0.08%, as the tests moved the first frozen mode, with its noise added in quadrature.

The same shifts lower the elastic constants by ΛᵀΦ⁻¹Λ/V, from a mean of 75.4 GPa for C₁₁, C₂₂ and C₃₃ with the atoms held to 54.4. At zero field, in GPa, they are:

```
47.9  27.2  25.5   0.0   0.3   1.9
27.2  56.8  24.9   3.7   0.2   0.9
25.5  24.9  58.5   0.0  -0.3   1.8
 0.0   3.7   0.0  12.1  -0.3   1.1
 0.3   0.2  -0.3  -0.3  19.8   1.3
 1.9   0.9   1.8   1.1   1.3  12.7
```

The response to a stress is d = e C⁻¹, in pC/N:

```
-2.90   0.84  -1.10  -1.52  -0.06  10.54
 5.01  -2.49   1.12   6.09   2.23  -5.30
-5.25  -1.39   1.23  -6.01  -4.04   4.92
```

Over all directions, the largest longitudinal coefficient, the charge on two faces for a force across them, is 9.0 ± 0.1 pC/N, along (-0.85, 0.48, -0.21). Worked out again, it changes by 0.06 with every frequency raised by 0.08%, as the tests moved the first frozen mode, with its noise added in quadrature. The strained cells' mesh, cutoff and step weren't tested, and aren't in these error bars. In Kelvin's form, which doubles the shear constants, the lowest eigenvalue of the elastic constants is 19.8 GPa.

The log of the vibrations tells of the spins and the U.

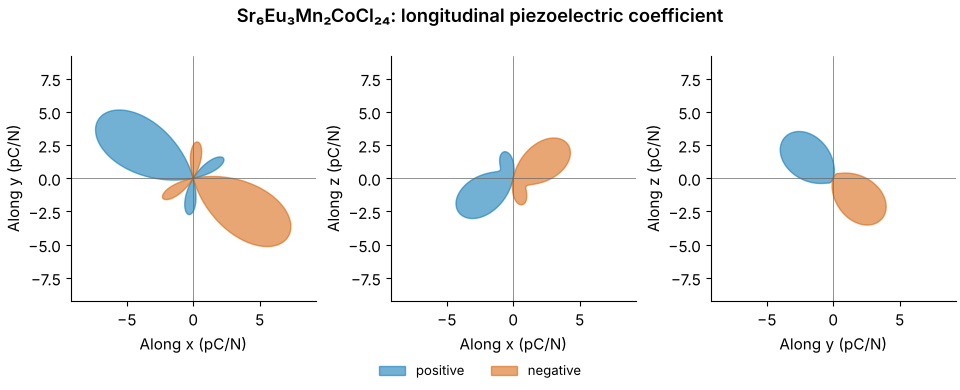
The longitudinal piezoelectric coefficient of polymorph S943 of Sr6Eu3Mn2CoCl24 in the three Cartesian planes. The distance from the centre is its size along that direction, and the colour its sign. A plane that looks empty has almost none.

## Polarisation

The point group 1 is polar. A polarisation has a meaning only against a non-polar reference, and no centrosymmetric arrangement was found in this cell, so none is given.

## Second harmonics

The second-harmonic coefficients weren't calculated in these runs, since third-order perturbation theory was used only without spin.

The error bars are numerical, and rounded up. They leave out the functional's own error, which is usually the larger, and all effects of temperature.

These are this log's own runs. The modes and the unstrained crystal's tensors are from those of the earlier logs, whose wall times name their builds.

```
Our DFT code, r²SCAN+rVV10+U with spin, the stress and forces of a strained cell: 36 atoms (P1 at rest), 4×4×3 k-points, 500 eV, 71 s (median of 12 runs) on one NVIDIA H100 GPU
```

## Limits

All values are at 0 K, for a single domain.
